# Band edges against the vacuum: Fe5Ni4O2F14, polymorph F1

The nominal charges in Fe5Ni4O2F14 are Fe +2, Ni +2, O -2 and F -1.

## Set-up

The slabs are cut from F1-420, the ordering of polymorph F1 that stands for the most weight at 300 K, 56%. All the spins start parallel. No other order or filling of the orbitals was tried in the slabs. U is 2 eV on Fe and 2.5 eV on Ni, as calculated for this crystal. The crystal's cell and atoms were relaxed without U, and are kept. The slabs are those of the surface energies, with the same indices.

A crystal's levels have no zero of their own, so a slab ties them to the vacuum. A thin slab's own levels are moved by its faces and by confinement, so the crystal's edges are carried into it instead, by the potential at the cores of the atoms in its middle. The ionisation energy runs from the valence top to the vacuum, and the electron affinity from the conduction bottom. Both depend on the face, through its dipole.

## The crystal

In r²SCAN+rVV10+U on a 3×3×1 mesh, VASP printed the potential at each atom's core, and the levels at the k-points of the two edges:

```
 average (electrostatic) potential at core
       1-119.9669       2-120.1041       3-119.9521       4-120.1086       5-118.7036
       6-118.9923       7-119.4679       8-119.0394       9-118.8788      10-118.8067
      11-118.8681      12-118.9056      13-118.9202      14-118.8106      15-118.9690
      16-119.3654      17-118.9581      18-118.9456      19-118.8157      20-118.8254
      21-119.7788      22-119.0700      23-118.6478      24-119.0214      25-118.9455
      26-118.8763      27-118.6745      28-119.0014      29-118.8003      30-119.4422
      31-118.8975      32-118.9014      33 -91.4231      34 -91.2664      35 -91.3644
      36 -91.3184      37 -91.5010      38 -91.3471      39 -92.0513      40 -91.2540
      41 -91.2663      42 -91.3569      43 -89.8945      44 -90.1301      45 -90.0281
      46 -90.2966      47 -90.0624      48 -90.0107      49 -90.2952      50 -90.0640

 spin component 2
 k-point     1 :       0.0000    0.0000    0.0000
  band No.  band energies     occupation 
    232       4.3230      1.00000
    233       4.4895      1.00000
    234       4.6407      1.00000
    235       6.1540      0.00000
    236       6.2279      0.00000
    237       6.4629      0.00000

 spin component 2
 k-point     4 :       0.3333    0.3333    0.0000
  band No.  band energies     occupation 
    232       4.3488      1.00000
    233       4.4386      1.00000
    234       4.5277      1.00000
    235       6.0985      0.00000
    236       6.2995      0.00000
    237       6.4025      0.00000
```

The highest filled level is 4.641 eV and the lowest empty one 6.098, on the crystal's own zero. The gap on this mesh is 1.457 eV.

## The (001) face

The slab has 50 atoms in 1 repeat of the crystal, and as cut is 18.1 Å thick. No thicker one was run in DFT.

This is VASP's electrostatic energy of an electron, averaged over planes, on the slab's own zero. Each pair is a height above the slab's middle in Å and the energy in eV.

```
−15.62 5.741; −15.12 5.741; −14.62 5.742; −14.12 5.742; −13.62 5.742; −13.12 5.742; −12.62 5.742; −12.12 5.741; −11.62 5.739; −11.12 5.723; −10.62 5.615; −10.12 4.791; −9.62 0.124; −9.12 −1.139; −8.62 −3.174; −8.12 −3.489; −7.62 0.633; −7.12 −3.572; −6.62 −8.676; −6.12 −7.254; −5.62 −9.035; −5.12 −5.635; −4.62 −8.216; −4.12 −1.157; −3.62 −0.542; −3.12 −3.481; −2.62 −1.808; −2.12 −7.137; −1.62 −2.882; −1.12 −3.164; −0.62 −2.588; −0.12 −3.756; 0.38 −5.898; 0.88 −2.055; 1.38 −4.025; 1.88 −2.007; 2.38 −6.455; 2.88 −2.716; 3.38 −2.919; 3.88 −3.124; 4.38 −3.501; 4.88 −5.229; 5.38 −2.506; 5.88 −3.857; 6.38 −3.080; 6.88 −3.670; 7.38 −3.968; 7.88 −3.293; 8.38 −3.570; 8.88 −2.537; 9.38 −0.024; 9.88 4.716; 10.38 5.351; 10.88 5.440; 11.38 5.453; 11.88 5.455; 12.38 5.456; 12.88 5.456; 13.38 5.456; 13.88 5.456; 14.38 5.456; 14.88 5.456; 15.38 5.455
```

The vacuum level, read 1.5 Å from the cell's edge, is 5.742 eV below the slab and 5.456 above it. It changes by 0.000 eV over the next 0.7 Å inward.

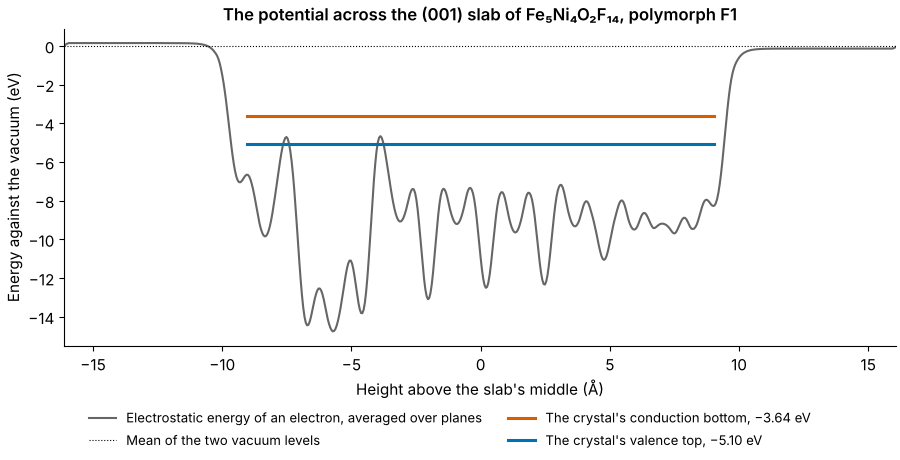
The potential across the (001) slab in r²SCAN+rVV10+U, with the crystal's band edges placed on it. The step at the cell's edge is the dipole correction.

VASP printed the potential at each atom's core, and the levels at the k-points of the slab's highest filled one and its lowest empty one:

```
 average (electrostatic) potential at core
       1-123.8142       2-123.8730       3-123.7333       4-123.8161       5-122.4574
       6-122.7536       7-123.6858       8-123.7289       9-123.2130      10-123.0863
      11-123.2324      12-123.1622      13-123.0384      14-122.9733      15-123.1021
      16-123.0404      17-122.8261      18-123.0718      19-123.0206      20-122.8028
      21-123.1318      22-123.1553      23-123.2670      24-123.0720      25-123.3359
      26-123.0684      27-123.3160      28-123.0417      29-123.4782      30-123.2619
      31-122.4005      32-122.4212      33 -95.7779      34 -96.1994      35 -95.4562
      36 -95.4677      37 -95.4762      38 -95.4158      39 -95.4320      40 -95.6986
      41 -95.8327      42 -95.9699      43 -93.7426      44 -94.0834      45 -94.3045
      46 -94.3905      47 -94.1940      48 -94.3534      49 -94.4869      50 -94.6860

 spin component 2
 k-point     1 :       0.0000    0.0000    0.0000
  band No.  band energies     occupation 
    232       0.2094      1.00000
    233       0.4556      1.00000
    234       0.4788      1.00000
    235       1.6304      0.00000
    236       2.0581      0.00000
    237       2.1499      0.00000
```

The potential at each atom's core, in eV, is compared with that at the same site of the crystal. The atoms marked as inner give the shift between the two zeros, and the others show how far the face's influence reaches.

| Atom | Height (Å) | In the slab | In the crystal | Shift | Inner |
| --- | --- | --- | --- | --- | --- |
| F 6 | −9.57 | −122.754 | −118.945 | −3.808 |  |
| F 5 | −9.30 | −122.457 | −118.868 | −3.589 |  |
| Fe 34 | −8.39 | −96.199 | −91.501 | −4.698 |  |
| Fe 33 | −8.28 | −95.778 | −91.266 | −4.512 |  |
| O 2 | −7.01 | −123.873 | −120.104 | −3.769 |  |
| O 1 | −6.87 | −123.814 | −120.109 | −3.706 |  |
| F 7 | −6.69 | −123.686 | −119.468 | −4.218 |  |
| F 8 | −6.64 | −123.729 | −119.779 | −3.950 |  |
| Fe 35 | −6.16 | −95.456 | −92.051 | −3.405 |  |
| Ni 43 | −5.81 | −93.743 | −89.894 | −3.848 |  |
| Ni 44 | −5.44 | −94.083 | −90.130 | −3.953 |  |
| Ni 45 | −5.42 | −94.305 | −90.295 | −4.009 |  |
| F 9 | −4.67 | −123.213 | −119.365 | −3.848 |  |
| F 10 | −4.57 | −123.086 | −119.442 | −3.644 |  |
| O 3 | −4.51 | −123.733 | −119.967 | −3.766 |  |
| O 4 | −4.39 | −123.816 | −119.952 | −3.864 |  |
| Ni 46 | −3.14 | −94.391 | −90.297 | −4.094 | yes |
| Fe 36 | −3.14 | −95.468 | −91.423 | −4.045 | yes |
| F 11 | −2.16 | −123.232 | −119.070 | −4.162 | yes |
| F 12 | −2.10 | −123.162 | −119.039 | −4.123 | yes |
| F 13 | −1.94 | −123.038 | −118.906 | −4.133 | yes |
| F 14 | −1.92 | −122.973 | −118.876 | −4.097 | yes |
| Fe 37 | −0.92 | −95.476 | −91.347 | −4.129 | yes |
| Ni 47 | −0.92 | −94.194 | −90.064 | −4.130 | yes |
| F 15 | 0.06 | −123.102 | −118.958 | −4.144 | yes |
| F 16 | 0.08 | −123.040 | −118.897 | −4.143 | yes |
| F 17 | 0.34 | −122.826 | −118.674 | −4.152 | yes |
| F 18 | 0.36 | −123.072 | −118.920 | −4.152 | yes |
| Fe 38 | 1.34 | −95.416 | −91.254 | −4.162 | yes |
| Fe 39 | 1.34 | −95.432 | −91.266 | −4.166 | yes |
| F 19 | 2.32 | −123.021 | −118.879 | −4.142 | yes |
| F 20 | 2.34 | −122.803 | −118.648 | −4.155 | yes |
| F 21 | 2.60 | −123.132 | −118.901 | −4.230 | yes |
| F 22 | 2.64 | −123.155 | −118.946 | −4.210 | yes |
| Ni 48 | 3.63 | −94.353 | −90.028 | −4.325 |  |
| Fe 40 | 3.64 | −95.699 | −91.357 | −4.342 |  |
| F 24 | 4.55 | −123.072 | −118.807 | −4.265 |  |
| F 23 | 4.56 | −123.267 | −119.021 | −4.246 |  |
| F 26 | 4.99 | −123.068 | −118.811 | −4.258 |  |
| F 25 | 5.01 | −123.336 | −119.001 | −4.334 |  |
| Ni 49 | 5.92 | −94.487 | −90.062 | −4.425 |  |
| Fe 41 | 5.93 | −95.833 | −91.364 | −4.468 |  |
| F 27 | 6.76 | −123.316 | −118.825 | −4.491 |  |
| F 28 | 6.82 | −123.042 | −118.992 | −4.049 |  |
| F 30 | 7.40 | −123.262 | −118.800 | −4.462 |  |
| F 29 | 7.41 | −123.478 | −118.969 | −4.509 |  |
| Ni 50 | 8.15 | −94.686 | −90.011 | −4.675 |  |
| Fe 42 | 8.31 | −95.970 | −91.318 | −4.651 |  |
| F 32 | 9.09 | −122.421 | −118.816 | −3.605 |  |
| F 31 | 9.21 | −122.400 | −118.704 | −3.697 |  |

The 18 inner atoms' mean shift is −4.143 eV, with a scatter of 0.025 about a slope that, if it went on, would drop 0.15 eV from the middle to a side.

So the crystal's valence top lies at 4.641 + (−4.143) = 0.498 eV on the slab's zero. The ionisation energy is 5.599 − (0.498) = 5.101 eV, as the mean of 5.24 below and 4.96 above. The electron affinity is that less the gap, 5.101 − 1.457 = 3.644 eV.

For both energies the error in eV is 0.025 for the inner cores' scatter and 0.149 for the field inside, which combine as √(0.025² + 0.149²) = 0.151. The slab's highest filled level lies 0.02 eV below the crystal's valence top. Within the atoms' spheres it is 98% Fe d and 2% F p, with none on the 24% of the atoms that lie within 2.5 Å of the outermost. The slab's lowest empty level lies 0.32 eV below the crystal's conduction bottom. Within the atoms' spheres it is 89% Ni d, 4% F p and 2% Ni s, with 93% on the 24% of the atoms that lie within 2.5 Å of the outermost.

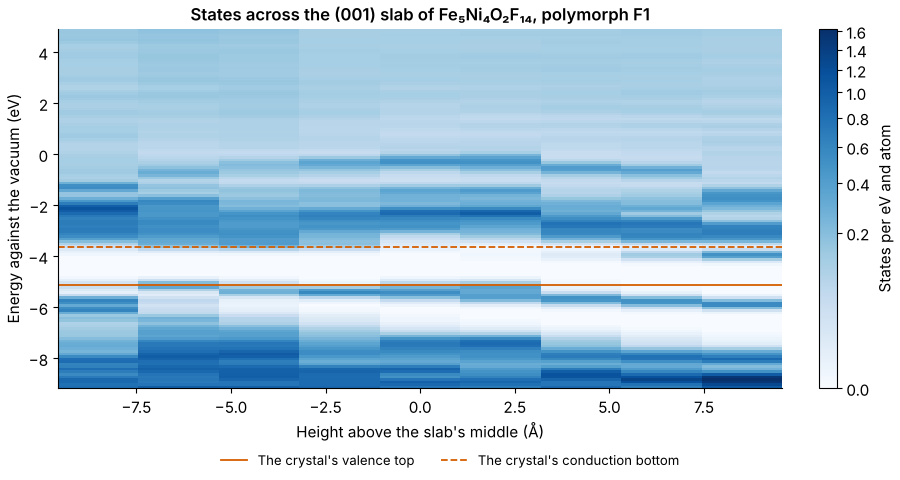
The density of states in slices across the (001) slab in r²SCAN+rVV10+U, counting only what lies within the atoms' spheres, with each atom shared between its two nearest slices. It comes from a 5×5×1 mesh with each level broadened by a Gaussian of 0.1 eV, so edges are blurred and a wide band can show false dips. The colour scale is stretched at its low end, so that faint states show.

These are the states per eV and atom near the edges, by slices of height in Å. Energies are in eV from the crystal's valence top.

| Energy | −9.6 to −7.4 | −7.4 to −5.3 | −5.3 to −3.2 | −3.2 to −1.1 | −1.1 to 1.1 | 1.1 to 3.2 | 3.2 to 5.3 | 5.3 to 7.4 | 7.4 to 9.6 |
| --- | --- | --- | --- | --- | --- | --- | --- | --- | --- |
| −2.42 | 0.310 | 0.721 | 0.718 | 0.399 | 0.705 | 0.807 | 0.186 | 0.062 | 0.029 |
| −2.22 | 0.257 | 0.599 | 0.621 | 0.296 | 0.665 | 0.795 | 0.137 | 0.023 | 0.003 |
| −2.02 | 0.155 | 0.352 | 0.383 | 0.196 | 0.254 | 0.264 | 0.044 | 0.006 | 0.000 |
| −1.82 | 0.147 | 0.392 | 0.348 | 0.135 | 0.050 | 0.029 | 0.005 | 0.000 | 0.000 |
| −1.62 | 0.105 | 0.261 | 0.189 | 0.058 | 0.008 | 0.002 | 0.000 | 0.000 | 0.000 |
| −1.42 | 0.170 | 0.238 | 0.083 | 0.013 | 0.001 | 0.000 | 0.000 | 0.000 | 0.000 |
| −1.22 | 0.150 | 0.150 | 0.043 | 0.006 | 0.000 | 0.000 | 0.000 | 0.000 | 0.000 |
| −1.02 | 0.613 | 0.049 | 0.006 | 0.000 | 0.000 | 0.000 | 0.000 | 0.004 | 0.029 |
| −0.82 | 0.318 | 0.027 | 0.002 | 0.000 | 0.001 | 0.006 | 0.050 | 0.206 | 0.559 |
| −0.62 | 0.629 | 0.062 | 0.004 | 0.007 | 0.055 | 0.219 | 0.468 | 0.496 | 0.211 |
| −0.42 | 0.049 | 0.007 | 0.112 | 0.308 | 0.418 | 0.396 | 0.229 | 0.036 | 0.002 |
| −0.22 | 0.011 | 0.096 | 0.260 | 0.425 | 0.382 | 0.321 | 0.006 | 0.000 | 0.000 |
| −0.02 | 0.050 | 0.428 | 0.077 | 0.016 | 0.169 | 0.285 | 0.001 | 0.000 | 0.000 |
| 0.18 | 0.004 | 0.038 | 0.006 | 0.000 | 0.011 | 0.019 | 0.000 | 0.000 | 0.000 |
| 0.38 | 0.000 | 0.000 | 0.000 | 0.000 | 0.000 | 0.000 | 0.000 | 0.000 | 0.000 |
| 0.58 | 0.000 | 0.000 | 0.000 | 0.000 | 0.000 | 0.000 | 0.000 | 0.000 | 0.000 |
| 0.78 | 0.000 | 0.000 | 0.000 | 0.000 | 0.000 | 0.000 | 0.000 | 0.000 | 0.000 |
| 0.98 | 0.000 | 0.000 | 0.000 | 0.000 | 0.000 | 0.000 | 0.002 | 0.030 | 0.114 |
| 1.18 | 0.000 | 0.000 | 0.001 | 0.000 | 0.000 | 0.000 | 0.009 | 0.133 | 0.496 |
| 1.38 | 0.011 | 0.055 | 0.084 | 0.042 | 0.002 | 0.000 | 0.001 | 0.011 | 0.041 |
| 1.58 | 0.096 | 0.293 | 0.417 | 0.193 | 0.012 | 0.007 | 0.027 | 0.058 | 0.066 |
| 1.78 | 0.392 | 0.342 | 0.417 | 0.210 | 0.034 | 0.071 | 0.266 | 0.485 | 0.464 |
| 1.98 | 0.613 | 0.501 | 0.515 | 0.251 | 0.114 | 0.218 | 0.579 | 0.620 | 0.674 |
| 2.18 | 0.697 | 0.537 | 0.471 | 0.451 | 0.433 | 0.280 | 0.598 | 0.547 | 0.643 |
| 2.38 | 0.689 | 0.564 | 0.427 | 0.461 | 0.476 | 0.431 | 0.776 | 0.743 | 0.417 |
| 2.58 | 0.645 | 0.505 | 0.491 | 0.607 | 0.593 | 0.561 | 0.521 | 0.430 | 0.091 |
| 2.78 | 0.857 | 0.455 | 0.482 | 0.615 | 0.854 | 1.002 | 0.323 | 0.138 | 0.093 |
| 2.98 | 1.127 | 0.471 | 0.267 | 0.315 | 0.521 | 0.561 | 0.296 | 0.341 | 0.227 |
| 3.18 | 0.682 | 0.551 | 0.227 | 0.189 | 0.229 | 0.286 | 0.276 | 0.204 | 0.363 |
| 3.38 | 0.278 | 0.402 | 0.187 | 0.223 | 0.266 | 0.234 | 0.157 | 0.179 | 0.521 |
| 3.58 | 0.167 | 0.118 | 0.158 | 0.216 | 0.321 | 0.370 | 0.080 | 0.111 | 0.460 |
| 3.78 | 0.542 | 0.184 | 0.152 | 0.176 | 0.254 | 0.291 | 0.074 | 0.071 | 0.181 |

## The alignment

| Face | Ionisation energy, r²SCAN+rVV10+U (eV) | Electron affinity (eV) |
| --- | --- | --- |
| (001) | 5.10 | 3.64 |

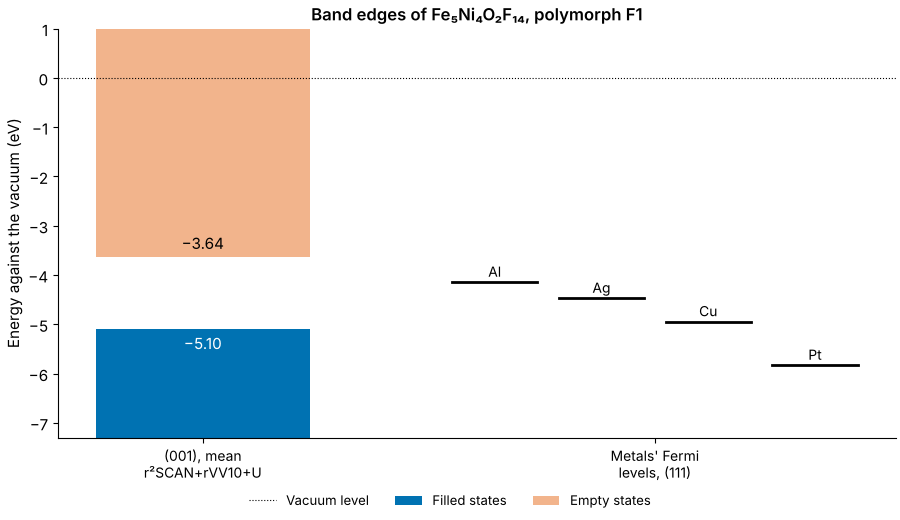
The band edges against the vacuum, face by face, beside the Fermi levels of metals as calculated in r²SCAN+rVV10. A mean is that of a slab's two unlike sides.

In r²SCAN+rVV10+U the (001) slab has an empty level 0.32 eV below the conduction bottom, with 90% of it on the outer 20% of the atoms.

By the Schottky–Mott rule a metal of work function Φ has a barrier of Φ less the affinity for electrons, and of the ionisation energy less Φ for holes. A negative barrier means that carriers spill in. Real interfaces have states of their own, which draw the barriers toward a common value. The metals' work functions come from (111) slabs, calculated in r²SCAN+rVV10 by the same method. For each, the Fermi level and the planar average were:

```
Al, 9 layers, 20×20×1 mesh

 E-fermi :   4.0038     XC(G=0):  -7.6679     alpha+bet : -9.9940

−14.64 8.146; −13.14 8.146; −11.64 8.032; −10.14 3.371; −8.64 −3.695; −7.14 −11.490; −5.64 3.044; −4.14 −6.661; −2.64 −9.401; −1.14 3.188; 0.36 −9.142; 1.86 −6.858; 3.36 3.047; 4.86 −11.383; 6.36 −4.547; 7.86 2.814; 9.36 −13.411; 10.86 7.278; 12.36 8.130; 13.86 8.147; 15.36 8.145
```

So Al has 8.146 − (4.004) = 4.14 eV.

```
Ag, 9 layers, 20×20×1 mesh

 E-fermi :   3.0705     XC(G=0):  -8.9833     alpha+bet : -6.3007

−15.12 7.538; −13.62 7.537; −12.12 7.489; −10.62 5.384; −9.12 −10.134; −7.62 −4.396; −6.12 2.654; −4.62 −13.264; −3.12 0.235; −1.62 −0.237; −0.12 −13.071; 1.38 2.918; 2.88 −5.026; 4.38 −9.917; 5.88 3.656; 7.38 −9.875; 8.88 −4.741; 10.38 3.585; 11.88 7.450; 13.38 7.536; 14.88 7.538
```

So Ag has 7.538 − (3.070) = 4.47 eV.

```
Cu, 10 layers, 22×22×1 mesh

 E-fermi :   1.7365     XC(G=0):  -9.4817     alpha+bet : -7.3724

−14.81 6.679; −13.31 6.674; −11.81 6.627; −10.31 4.255; −8.81 −5.879; −7.31 −8.695; −5.81 −1.137; −4.31 0.255; −2.81 −7.567; −1.31 −7.301; 0.19 0.661; 1.69 −1.623; 3.19 −9.003; 4.69 −5.147; 6.19 1.355; 7.69 −3.765; 9.19 −9.046; 10.69 5.743; 12.19 6.656; 13.69 6.675; 15.19 6.680
```

So Cu has 6.679 − (1.736) = 4.94 eV.

```
Pt, 9 layers, 20×20×1 mesh

 E-fermi :   4.3449     XC(G=0): -10.1580     alpha+bet : -9.2344

−14.69 10.172; −13.19 10.170; −11.69 10.127; −10.19 6.765; −8.69 −10.223; −7.19 −10.721; −5.69 3.965; −4.19 −12.144; −2.69 −10.215; −1.19 3.995; 0.31 −12.902; 1.81 −9.117; 3.31 3.831; 4.81 −13.684; 6.31 −8.427; 7.81 4.113; 9.31 −14.334; 10.81 9.616; 12.31 10.164; 13.81 10.171; 15.31 10.172
```

So Pt has 10.172 − (4.345) = 5.83 eV.

The barriers are those on (001), as the mean of its two sides, in r²SCAN+rVV10+U, whose ionisation energy is 5.10 eV and affinity 3.64 eV.

| Metal | Φ on (111) (eV) | Barrier for electrons (eV) | Barrier for holes (eV) |
| --- | --- | --- | --- |
| Al | 4.14 | 0.50 | 0.96 |
| Ag | 4.47 | 0.82 | 0.63 |
| Cu | 4.94 | 1.30 | 0.16 |
| Pt | 5.83 | 2.18 | −0.73 |

## Wall times

VASP, r²SCAN+rVV10+U: the crystal of 50 atoms on a 3×3×1 mesh took 240 minutes on a machine with 16 CPU cores.

## Result

On (001), the lowest of the faces that give band edges in DFT, the ionisation energy is 5.10 ± 0.15 eV and the electron affinity 3.64 ± 0.15 eV in r²SCAN+rVV10+U, with a gap of 1.46 eV. These are the means of its two unlike sides. The error in eV is 0.025 for the inner cores' scatter and 0.149 for the field inside, which combine as √(0.025² + 0.149²) = 0.151, and leaves out the functional's own.

By the Schottky–Mott rule, which ignores the interface's own states, the barrier for electrons from Al is 0.50 eV, and that for holes from Pt is none. Water's redox levels weren't simulated, so nothing is claimed about splitting it.

## Limits

The faces are clean and in vacuum. Water, adsorbates or another termination add dipoles, which would move these levels. Spin–orbit coupling is left out, and would move an edge that lies on a heavy element. An edge that lies in a shell with a U moves with that U, whose own error isn't in the bar, and multiplets are left out. (001) is at PET-OMat's geometry, whose error in the dipole isn't in the error bar. There is no hybrid correction, since its run on the crystal didn't finish. No other ordering gave band edges, so these are for F1-420 alone.

With the slabs' settings the crystal itself has forces of up to 1.08 eV/Å, so it is far from rest under U. No error bar covers that. Those forces come from the crystal's run for the surface energies, which lost 1 Ni moment and is probably in a higher state.

Further known sources of error: an incomplete relaxation.
